# Growing a film: the amorphous limit and substrates: MnSnOF6, polymorph S3

The nominal charges in MnSnOF6 are Mn +4, Sn +4, O -2 and F -1.

Five copies of S1, of 108 atoms each, were melted in the learned potential at 2500 K, which is superheated and no melting point, and held there for 8 ps. Each liquid was relaxed as it stood, and also cooled from 1875 to 500 K at 43 K/ps and then relaxed.

To melt it, the crystal was expanded and heated in steps. The slowest element's mean square displacement in each step, as the median of the five, and then in each held liquid over its second half:
```
1200 K  2.59 Å²
1600 K  1.35 Å²
2000 K  3.91 Å²
2500 K  9.07 Å²
in the liquids: 19.3 13.5 14.5 16.4 18.7 Å²
```

Energies in meV/atom at 0 K. Strongest Bragg peak (S1 has 0.99; above 0.5 not counted as a glass). Share of the nominal anions bonded to another one.
```
melt  quench   E - E(S1)  V/V(S1)  Bragg peak  paired anions
   1  at once     +147.0     1.06        0.15           0.14
   2  at once     +109.8     1.00        0.17           0.14
   3  at once     +122.5     1.07        0.22           0.14
   4  at once     +106.1     1.03        0.17           0.14  not fully relaxed
   5  at once     +124.3     1.05        0.15           0.14
   1  cooled       +90.7     1.03        0.18           0.14
   2  cooled       +94.8     1.20        0.15           0.14
   3  cooled       +95.5     1.12        0.13           0.14
   4  cooled       +88.4     1.35        0.21           0.14
   5  cooled      +106.5     1.25        0.15           0.14  not fully relaxed
at once: 5 glasses, lowest +106.1, mean +121.9, standard deviation 16.1
cooled: 5 glasses, lowest +88.4, mean +95.2, standard deviation 7.0
```

The samples are small and were cooled in picoseconds, so a real amorphous film would lie lower, and the limit is an upper bound. The standard deviation is between melts, and leaves out the error of the potential. Only lattices were compared, with nothing calculated of the interface or of reactions at it. Matches in large cells often arise by chance.

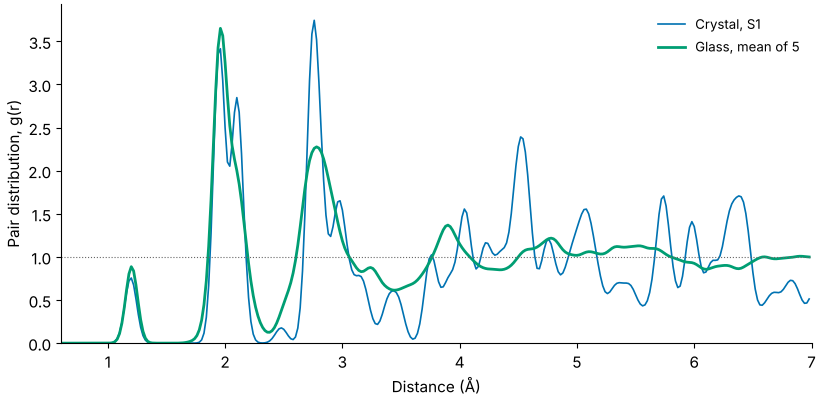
The pair distribution of all atoms in S1 and in the cooled glasses, broadened by 0.05 Å.

Each close polymorph's matches follow. Planes are indexed in the conventional cell on the first line, and a positive strain stretches the film.

```
S3: Cm, a b c 9.430 5.593 9.579, angles 90.0 91.2 90.0, from DFT
substrate  face        film plane  cells, film:substrate  area (Å²)  film's strains (%)
SrTiO3     (1 1 1)     (0 0 1)                       1:1       26.3  +1.22 -1.47
Pt         (1 1 1)     (0 0 1)                       1:4       26.7  +2.04 -0.67
ZnO        (0 0 0 1)   (0 0 1)                       1:3       27.1  +2.78 +0.05
KTaO3      (1 1 1)     (1 0 0)                       1:2       54.9  +1.82 +0.68
AlN        (0 0 0 1)   (1 1 1)                       1:7       58.3  +0.89 -2.03
SiC        (0 0 0 1)   (1 1 1)                       1:7       57.3  -0.01 -2.90
substrates that match: 14 of 29, the first 6 shown
```

```
S1: C2/m, a b c 23.002 5.960 8.123, angles 90.0 90.0 90.0, from DFT
substrate  face        film plane  cells, film:substrate  area (Å²)  film's strains (%)
InP        (1 1 0)     (1 0 0)                       1:2       49.0  +2.48 -1.23
MgO        (0 0 1)     (0 0 1)                       1:8       70.1  +2.96 -0.65
Ge         (0 0 1)     (1 0 0)                       2:6       95.9  +0.63 -1.57
GaAs       (0 0 1)     (1 0 0)                       2:6       95.7  +0.54 -1.65
KTaO3      (0 0 1)     (1 0 0)                       2:6       95.1  +0.22 -1.96
LiF        (0 0 1)     (1 0 0)                      2:12       94.9  +0.10 -2.08
substrates that match: 8 of 29, the first 6 shown
```

```
S4: P222, a b c 8.047 8.056 8.125, angles 90.0 90.0 90.0, from DFT
substrate  face        film plane  cells, film:substrate  area (Å²)  film's strains (%)
MgAl2O4    (0 0 1)     (0 0 1)                       1:2       65.0  +0.22 +0.10
Ge         (0 0 1)     (0 0 1)                       1:4       63.9  -0.63 -0.75
GaAs       (0 0 1)     (0 0 1)                       1:4       63.8  -0.71 -0.83
KTaO3      (0 0 1)     (0 0 1)                       1:4       63.4  -1.03 -1.15
LiF        (0 0 1)     (0 0 1)                       1:8       63.3  -1.15 -1.27
substrates that match: 8 of 29, the first 6 shown
```

```
S7: P4_2/mcm, a b c 8.131 8.131 8.148, angles 90.0 90.0 90.0, from DFT
substrate  face        film plane  cells, film:substrate  area (Å²)  film's strains (%)
MgAl2O4    (0 0 1)     (0 0 1)                       1:2       65.0  -0.83 -0.83
Ge         (0 0 1)     (0 0 1)                       1:4       63.9  -1.66 -1.66
GaAs       (0 0 1)     (0 0 1)                       1:4       63.8  -1.75 -1.75
KTaO3      (0 0 1)     (0 0 1)                       1:4       63.4  -2.06 -2.06
LiF        (0 0 1)     (0 0 1)                       1:8       63.3  -2.18 -2.18
InP        (0 0 1)     (0 0 1)                       1:4       69.3  +2.38 +2.38
substrates that match: 16 of 29, the first 6 shown
```

```
S5: Pccm, a b c 8.050 8.064 8.136, angles 90.0 90.0 90.0, from DFT
substrate  face        film plane  cells, film:substrate  area (Å²)  film's strains (%)
MgAl2O4    (0 0 1)     (0 0 1)                       1:2       65.0  +0.18 +0.00
Ge         (0 0 1)     (0 0 1)                       1:4       63.9  -0.66 -0.84
GaAs       (0 0 1)     (0 0 1)                       1:4       63.8  -0.75 -0.93
KTaO3      (0 0 1)     (0 0 1)                       1:4       63.4  -1.07 -1.24
LiF        (0 0 1)     (0 0 1)                       1:8       63.3  -1.19 -1.36
substrates that match: 8 of 29, the first 6 shown
```

```
S6: P4_222, a b c 8.085 8.085 7.967, angles 90.0 90.0 90.0, from DFT
substrate  face        film plane  cells, film:substrate  area (Å²)  film's strains (%)
MgAl2O4    (0 0 1)     (0 0 1)                       1:2       65.0  -0.25 -0.25
Ge         (0 0 1)     (1 0 0)                       1:4       63.9  +0.37 -1.10
GaAs       (0 0 1)     (1 0 0)                       1:4       63.8  +0.28 -1.18
KTaO3      (0 0 1)     (1 0 0)                       1:4       63.4  -0.04 -1.50
LiF        (0 0 1)     (1 0 0)                       1:8       63.3  -0.16 -1.62
substrates that match: 19 of 29, the first 6 shown
```

```
S8: P222, a b c 8.058 8.080 8.131, angles 90.0 90.0 90.0, from DFT
substrate  face        film plane  cells, film:substrate  area (Å²)  film's strains (%)
MgAl2O4    (0 0 1)     (0 0 1)                       1:2       65.0  +0.08 -0.19
Ge         (0 0 1)     (0 0 1)                       1:4       63.9  -0.77 -1.04
GaAs       (0 0 1)     (0 0 1)                       1:4       63.8  -0.85 -1.12
KTaO3      (0 0 1)     (0 0 1)                       1:4       63.4  -1.17 -1.44
LiF        (0 0 1)     (0 0 1)                       1:8       63.3  -1.29 -1.56
substrates that match: 8 of 29, the first 6 shown
```

```
S9: P4_2/nnm, a b c 8.118 8.118 8.107, angles 90.0 90.0 90.0, from DFT
substrate  face        film plane  cells, film:substrate  area (Å²)  film's strains (%)
MgAl2O4    (0 0 1)     (1 0 0)                       1:2       65.0  -0.53 -0.66
Ge         (0 0 1)     (1 0 0)                       1:4       63.9  -1.37 -1.50
GaAs       (0 0 1)     (1 0 0)                       1:4       63.8  -1.45 -1.58
KTaO3      (0 0 1)     (1 0 0)                       1:4       63.4  -1.77 -1.90
LiF        (0 0 1)     (1 0 0)                       1:8       63.3  -1.89 -2.02
InP        (0 0 1)     (0 0 1)                       1:4       69.3  +2.55 +2.55
substrates that match: 15 of 29, the first 6 shown
```

```
S62: P1, a b c 6.600 8.094 10.944, angles 90.0 93.1 90.0, from DFT
substrate  face        film plane  cells, film:substrate  area (Å²)  film's strains (%)
KTaO3      (1 1 0)     (1 0 0)                       1:4       89.7  +2.91 -1.60
Al2O3      (1 1 -2 0)  (0 0 1)                       2:3      106.6  +1.64 -1.80
InP        (0 0 1)     (1 0 -1)                      1:6      104.0  +2.86 +0.16
CdTe       (1 1 0)     (0 1 1)                       1:3       90.3  +2.94 -2.29
substrates that match: 4 of 29
```

```
S97: P1, a b c 6.442 6.479 7.981, angles 90.0 89.8 60.7, from DFT
substrate  face        film plane  cells, film:substrate  area (Å²)  film's strains (%)
ZnO        (0 0 0 1)   (0 0 1)                       1:4       36.2  +0.43 -1.05
TiO2       (0 0 1)     (0 1 -1)                      1:3       63.0  +0.62 -0.53
MgF2       (0 0 1)     (0 1 -1)                      1:3       63.3  +0.89 -0.26
CdTe       (0 0 1)     (0 1 -1)                      1:3       63.8  +1.28 +0.12
KBr        (0 0 1)     (0 1 -1)                      1:3       64.1  +1.49 +0.33
CaF2       (1 1 1)     (0 1 -1)                      1:5       63.4  +2.91 -2.08
substrates that match: 7 of 29, the first 6 shown
```

Those substrates' conventional cells, in Å, as relaxed in r²SCAN+rVV10:
```
SrTiO3   Pm-3m     3.897 3.897 3.897
Pt       Fm-3m     3.929 3.929 3.929
ZnO      P6_3mc    3.231 3.231 5.201
KTaO3    Pm-3m     3.982 3.982 3.982
AlN      P6_3mc    3.101 3.101 4.969
SiC      P6_3mc    3.074 3.074 10.063
InP      F-43m     5.887 5.887 5.887
MgO      Fm-3m     4.187 4.187 4.187
Ge       Fd-3m     5.654 5.654 5.654
GaAs     F-43m     5.649 5.649 5.649
LiF      Fm-3m     3.977 3.977 3.977
MgAl2O4  Fd-3m     8.064 8.064 8.064
Al2O3    R-3c      4.750 4.750 12.962
CdTe     F-43m     6.523 6.523 6.523
TiO2     P4_2/mnm  4.583 4.583 2.951
MgF2     P4_2/mnm  4.595 4.595 3.030
KBr      Fm-3m     6.537 6.537 6.537
CaF2     Fm-3m     5.413 5.413 5.413
```
